# Polymorphs under pressure: Nb2V6SnO21, polymorph S2389

DFT here is VASP in r²SCAN+rVV10.

The nominal charges in Nb2V6SnO21 are Nb +5, V +5, Sn +2 and O -2.

## The polymorphs of Nb2V6SnO21 under pressure

Pressure favours the denser polymorph, since its free energy rises at a rate equal to its volume. All are counted from S2389, which has the lowest free energy at 300 K among those calculated in DFT, though it need not have the lowest static energy. To first order, one that lies ΔF above it and differs in volume by ΔV overtakes it at P = −ΔF/ΔV, where one GPa times one Å³ is 6.2415 meV. The static energy ΔE gives a second estimate, without vibrations or the orderings' entropy.

No new runs are needed for this. A static energy is that of the polymorph's lowest state, as it was relaxed for the ranking in r²SCAN+rVV10 without a U and with spins started parallel, with no spin–orbit coupling, and a volume is the mean over its states by their shares at 300 K. The free energies are those of the polymorphs' ranking, which adds the learned potential's harmonic vibrations and the orderings' entropy to DFT's energies. A relaxation settles a volume only roughly, so a ΔV within a chosen 0.5%, here 0.068 Å³/atom, is taken to leave the crossing unresolved.

| polymorph | volume (Å³/atom) | ΔV (Å³/atom) | ΔF at 300 K (meV/atom) | static ΔE (meV/atom) | crossing at 300 K (GPa) | static crossing (GPa) |
| --- | --- | --- | --- | --- | --- | --- |
| S2389 | 13.514 | 0.000 | 0.00 | 0.00 | — | — |
| F1 | 10.713 | -2.801 | +4.94 | -6.41 | 0.28 | already lower |
| F2 | 14.220 | +0.706 | +17.11 | +15.09 | none | none |
| S2585 | 12.528 | -0.986 | +20.07 | +17.85 | 3.26 | 2.90 |

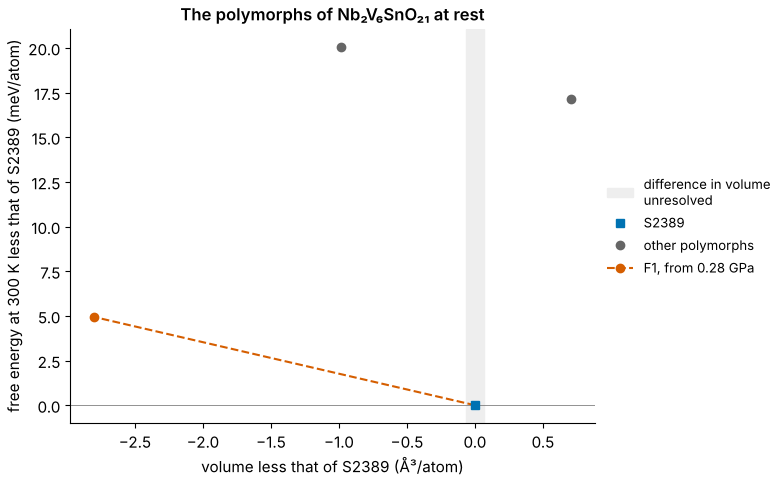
Each polymorph's free energy at 300 K against its static volume, both counted from those of S2389. Pressure favours the points to the left. A dashed line leads to each polymorph that takes over, and its steepness is proportional to the pressure at which it does.

First order neglects that two polymorphs may compress differently, so it holds only at a pressure that is small beside the bulk modulus. That of S2389, as Reuss's bound from its elastic tensor, is 80.9 GPa, and the order is followed to a fifth of it, 16.2 GPa. At 300 K, F1 takes over from S2389 at 4.94/(2.801 × 6.2415) = 0.28 GPa. Moving their difference in volume by 0.068 either way makes that 0.28 to 0.29 GPa, and each meV per atom of error in their free energies moves it by 0.06 GPa.

### How far to trust it

The thermal terms are the learned potential's and harmonic, which is poor for a polymorph with soft modes, and nothing here measures their error. The volumes are static ones at rest, so thermal expansion is left out. Only polymorphs that were calculated in DFT are compared, so a denser one that is high at rest would be missed, and so would decomposition into other compounds. The first-order comparison has no U, whose effect on that order wasn't calculated.
